# Photoelasticity: Cs2KZn6H12Au3N6O30, polymorph F1

The nominal charges in Cs2KZn6H12Au3N6O30 are Cs +1, K +1, Zn +2, H +1, Au +1, N +5 and O -2.

## Ordering F1-1 (P1)

It stands for 94% of the polymorph at 300 K. Its modes are its own, so what follows isn't averaged with other orderings.

The modes are from r²SCAN+rVV10, and the response to a field from r²SCAN, in our DFT code.

A strain changes the refractive indices. The photoelastic tensor p is the slope of the inverse of ε∞ against the strain.

The relaxed cell was strained in each of the six ways, in both senses, with the atoms held at their fractional places. The stress in GPa, positive in tension, and the forces in eV/Å are from r²SCAN+rVV10 on a mesh of 4×4×3 k-points. ε∞ is from r²SCAN on a mesh of 3×3×2. Shears are engineering strains, and tensors are listed as xx, yy, zz, yz, xz and xy. Our DFT code returned:

```
strain xx +1%
stress 1.6634 0.7163 0.5740 -0.0145 -0.2561 0.0034
ε∞ 2.766355 2.855464 2.567204 -0.052515 -0.120051 0.047741
H1 -0.01135 0.00147 0.00000
H2 0.10581 0.08170 0.08396
H3 0.00556 0.00166 -0.01227
H4 0.05183 -0.01426 -0.07810
H5 -0.34867 0.04370 0.12567
H6 -0.00300 0.00226 0.01193
H7 -0.05576 -0.04413 -0.03078
H8 0.27811 -0.01379 -0.12104
H9 -0.04583 -0.00595 0.04109
H10 0.03080 -0.03196 0.05186
H11 -0.08145 0.07432 -0.09569
H12 0.21511 -0.15820 -0.05171
N1 -0.04545 -0.00279 0.04722
N2 0.02741 -0.12602 0.02964
N3 0.10865 0.04578 -0.01560
N4 0.16824 0.09277 -0.03688
N5 -0.18324 0.03350 0.02868
N6 -0.00461 0.00054 0.04421
O1 0.07971 -0.00265 -0.04985
O2 -0.07191 -0.06389 -0.08545
O3 0.34877 -0.04238 -0.11201
O4 -0.02653 -0.00764 0.05177
O5 -0.10084 0.07572 -0.00961
O6 0.00556 0.02845 0.07323
O7 0.11662 0.12957 -0.05227
O8 0.17006 0.13415 0.09961
O9 -0.05794 -0.10517 0.02609
O10 -0.21991 0.15970 -0.01047
O11 -0.09367 0.09603 0.08020
O12 -0.21890 0.16677 0.17184
O13 -0.28590 -0.13155 0.07189
O14 0.06867 0.09957 -0.09719
O15 -0.06752 -0.03895 0.07319
O16 0.19780 0.01880 -0.21519
O17 -0.41206 -0.26129 0.06304
O18 0.33587 -0.14238 -0.03434
O19 0.08300 0.02167 -0.09942
O20 0.04589 -0.03098 -0.03894
O21 0.68966 -0.05751 -0.08066
O22 -0.62975 -0.06690 0.12990
O23 0.20261 -0.04760 -0.21370
O24 0.00375 0.00514 0.00741
O25 0.03912 0.01986 0.00020
O26 0.11758 -0.07139 0.06589
O27 -0.00947 0.00966 0.02028
O28 -0.22485 -0.01413 0.20187
O29 -0.23893 0.16365 0.01854
O30 -0.02777 0.00311 0.03702
K1 -0.01149 -0.00298 0.01019
Zn1 0.09551 -0.04306 -0.00806
Zn2 -0.02900 -0.04831 -0.01334
Zn3 -0.02078 -0.03886 -0.04120
Zn4 -0.02957 0.05246 -0.02197
Zn5 0.03212 0.02499 0.00938
Zn6 -0.02874 0.06089 -0.03956
Cs1 -0.01801 -0.00446 -0.00686
Cs2 -0.00205 -0.00764 -0.00143
Au1 -0.00683 0.00773 0.00680
Au2 -0.00927 -0.01450 0.00077
Au3 -0.00280 -0.01427 -0.00986

strain xx -1%
stress -1.7723 -0.7684 -0.6038 0.0153 0.2696 -0.0067
ε∞ 2.777989 2.874639 2.586958 -0.051682 -0.117447 0.047922
H1 0.01257 0.00164 -0.00067
H2 -0.10976 -0.08814 -0.08872
H3 -0.00845 -0.00303 0.01635
H4 -0.05171 0.01292 0.08137
H5 0.37174 -0.04778 -0.13492
H6 0.00187 -0.00042 -0.01616
H7 0.05633 0.04522 0.03292
H8 -0.29035 0.01651 0.13038
H9 0.04746 0.00598 -0.04527
H10 -0.03082 0.03214 -0.05416
H11 0.08050 -0.07484 0.09878
H12 -0.22062 0.16716 0.05402
N1 0.04881 0.00449 -0.05473
N2 -0.03332 0.12999 -0.02992
N3 -0.12709 -0.05272 0.01257
N4 -0.20494 -0.10990 0.04934
N5 0.23294 -0.04252 -0.03936
N6 0.00529 0.00009 -0.05271
O1 -0.07794 0.00306 0.05128
O2 0.07455 0.06600 0.09003
O3 -0.37084 0.04312 0.12335
O4 0.02223 0.01353 -0.05481
O5 0.12033 -0.08280 0.01025
O6 -0.01352 -0.02673 -0.07446
O7 -0.11825 -0.13500 0.05690
O8 -0.17214 -0.14040 -0.10386
O9 0.05740 0.10674 -0.02631
O10 0.22522 -0.16874 0.01112
O11 0.09521 -0.10289 -0.08226
O12 0.22287 -0.17236 -0.18005
O13 0.29760 0.14180 -0.07944
O14 -0.06932 -0.10110 0.09736
O15 0.06900 0.03844 -0.07524
O16 -0.19926 -0.01959 0.22387
O17 0.43677 0.28036 -0.06668
O18 -0.35272 0.15838 0.03987
O19 -0.08189 -0.01872 0.10754
O20 -0.04518 0.03249 0.03898
O21 -0.75562 0.06433 0.09111
O22 0.68658 0.07415 -0.14383
O23 -0.20953 0.04966 0.22587
O24 -0.00531 -0.00551 -0.00194
O25 -0.04577 -0.02219 -0.00044
O26 -0.12053 0.07299 -0.07058
O27 0.01391 -0.00918 -0.02015
O28 0.23460 0.01244 -0.21473
O29 0.25107 -0.17218 -0.02130
O30 0.02753 -0.00711 -0.04184
K1 0.01329 0.00172 -0.00905
Zn1 -0.11591 0.04870 0.01086
Zn2 0.03465 0.05211 0.01416
Zn3 0.02790 0.04170 0.04852
Zn4 0.03118 -0.05620 0.02519
Zn5 -0.04286 -0.03002 -0.00926
Zn6 0.02863 -0.06426 0.04467
Cs1 0.01813 0.00564 0.00853
Cs2 0.00163 0.00847 0.00139
Au1 0.00570 -0.00759 -0.00936
Au2 0.01480 0.01326 -0.00324
Au3 0.00537 0.01671 0.00880

strain yy +1%
stress 0.7148 2.1818 0.5754 -0.1512 -0.0957 0.0122
ε∞ 2.765490 2.866779 2.569857 -0.053134 -0.117388 0.048732
H1 -0.00821 -0.11472 0.11849
H2 0.07792 0.08426 0.07624
H3 0.01498 0.01276 -0.00430
H4 -0.00070 -0.00850 -0.01452
H5 0.00211 0.01579 0.00323
H6 -0.00750 0.01820 -0.00723
H7 -0.09566 -0.21187 -0.12766
H8 -0.01393 -0.00234 0.01750
H9 0.00175 0.00308 0.00462
H10 0.02425 -0.04493 0.06787
H11 -0.04738 0.04910 -0.04712
H12 0.08621 -0.08808 -0.01911
N1 0.09565 0.00783 -0.12261
N2 0.04934 0.03103 -0.06219
N3 0.01064 -0.01218 -0.04545
N4 -0.15076 -0.12171 0.05455
N5 0.13912 -0.08404 -0.00691
N6 0.04415 0.14129 0.07067
O1 0.17657 0.04366 -0.09706
O2 -0.08182 -0.04842 0.00950
O3 -0.07878 0.11406 0.07715
O4 -0.04051 -0.02459 -0.13299
O5 0.08778 0.22764 0.12024
O6 -0.10544 0.06414 0.08928
O7 0.10644 0.63041 -0.08418
O8 0.12288 0.09939 0.11148
O9 -0.23148 -0.51295 -0.06393
O10 -0.14814 0.55174 -0.09437
O11 -0.15508 0.48491 0.02827
O12 -0.17996 0.32432 0.06721
O13 -0.12636 -0.41425 0.11018
O14 0.13526 0.21339 -0.12100
O15 -0.03215 -0.48972 0.19955
O16 0.06269 0.12804 -0.12448
O17 -0.12765 -0.10067 0.00724
O18 0.16680 -0.39775 0.00976
O19 -0.01369 -0.03137 -0.02176
O20 0.07884 -0.47400 0.11855
O21 0.12206 -0.03722 0.00303
O22 -0.11396 -0.09200 0.03495
O23 0.07890 -0.03135 -0.08351
O24 0.06364 0.16359 0.10346
O25 0.01305 -0.04274 -0.02036
O26 0.01013 0.12576 0.05010
O27 -0.03847 0.02849 0.02183
O28 0.03888 0.14103 -0.16414
O29 -0.08953 -0.07990 0.04075
O30 -0.13065 -0.09336 -0.00736
K1 0.00876 -0.00958 -0.00054
Zn1 -0.02498 0.09752 -0.04690
Zn2 0.01363 -0.01649 -0.06798
Zn3 0.04808 0.04929 0.02493
Zn4 0.07093 -0.10224 -0.06134
Zn5 0.01493 -0.00220 0.01048
Zn6 0.05452 -0.14144 -0.00168
Cs1 -0.00067 0.01840 -0.01054
Cs2 0.01764 -0.01779 -0.01133
Au1 -0.00890 0.01292 -0.00168
Au2 -0.00479 -0.04207 0.03419
Au3 0.01858 0.00843 -0.01115

strain yy -1%
stress -0.7703 -2.3506 -0.6073 0.1626 0.1061 -0.0082
ε∞ 2.778721 2.863820 2.584311 -0.051097 -0.120129 0.046995
H1 0.01006 0.11991 -0.12362
H2 -0.08194 -0.08817 -0.08028
H3 -0.01892 -0.01449 0.00824
H4 0.00114 0.00773 0.01696
H5 0.00188 -0.01686 -0.00350
H6 0.00700 -0.01680 0.00362
H7 0.10055 0.21920 0.13616
H8 0.01405 0.00360 -0.01611
H9 -0.00064 -0.00387 -0.00835
H10 -0.02537 0.04542 -0.07024
H11 0.04773 -0.04887 0.04824
H12 -0.08816 0.09027 0.01842
N1 -0.11419 0.00424 0.13914
N2 -0.05398 -0.06265 0.07600
N3 -0.00941 0.01839 0.04265
N4 0.17279 0.14965 -0.05993
N5 -0.16258 0.09772 0.00195
N6 -0.05706 -0.16899 -0.08416
O1 -0.19054 -0.05018 0.10403
O2 0.09119 0.03943 -0.01383
O3 0.08610 -0.13542 -0.08167
O4 0.04312 0.03759 0.14125
O5 -0.09168 -0.23666 -0.12683
O6 0.11430 -0.06902 -0.09121
O7 -0.11778 -0.68829 0.09643
O8 -0.12519 -0.10108 -0.11549
O9 0.25333 0.54880 0.07100
O10 0.16315 -0.59769 0.10543
O11 0.17219 -0.52961 -0.03051
O12 0.19072 -0.33666 -0.07084
O13 0.13870 0.44470 -0.12258
O14 -0.14082 -0.21796 0.12387
O15 0.03484 0.51944 -0.21787
O16 -0.06065 -0.12788 0.12619
O17 0.13035 0.09985 -0.00661
O18 -0.18178 0.42636 -0.00726
O19 0.01664 0.03465 0.02566
O20 -0.08685 0.51998 -0.13396
O21 -0.12369 0.03490 -0.00258
O22 0.11766 0.09216 -0.03566
O23 -0.08089 0.03107 0.08636
O24 -0.06824 -0.16710 -0.10274
O25 -0.01556 0.05178 0.02370
O26 -0.00652 -0.14518 -0.05588
O27 0.04119 -0.03830 -0.02138
O28 -0.04071 -0.14608 0.17322
O29 0.09489 0.09586 -0.04823
O30 0.14640 0.10451 0.00172
K1 -0.01089 0.01048 0.00228
Zn1 0.02214 -0.11126 0.05497
Zn2 -0.01750 0.02376 0.07383
Zn3 -0.05424 -0.05733 -0.02937
Zn4 -0.07803 0.11804 0.06587
Zn5 -0.01884 0.00192 -0.00771
Zn6 -0.06459 0.16295 0.00399
Cs1 -0.00152 -0.02023 0.01251
Cs2 -0.01981 0.01953 0.01203
Au1 0.00615 -0.01017 -0.00034
Au2 0.00799 0.04327 -0.03771
Au3 -0.01765 -0.01034 0.01062

strain zz +1%
stress 0.5678 0.5699 1.8888 -0.1179 -0.2977 0.0412
ε∞ 2.764519 2.859518 2.575036 -0.053478 -0.119122 0.047167
H1 -0.01988 -0.11506 0.13704
H2 0.07733 0.05377 0.08824
H3 0.06317 0.04925 -0.34760
H4 0.13378 -0.01217 -0.29988
H5 -0.03977 0.00328 0.02216
H6 -0.00762 -0.02714 0.37938
H7 -0.02718 -0.08593 -0.08208
H8 0.05689 0.01437 -0.05253
H9 -0.10437 -0.01876 0.34188
H10 0.11654 -0.11463 0.24285
H11 -0.10952 0.07693 -0.17784
H12 0.01505 -0.00340 -0.02294
N1 -0.06823 0.07996 0.05768
N2 -0.06750 -0.04346 0.08875
N3 -0.11639 -0.09665 -0.06334
N4 0.00041 -0.00605 0.01992
N5 0.01685 -0.00622 -0.01587
N6 -0.05696 -0.13308 -0.07093
O1 -0.05543 -0.08365 0.38272
O2 -0.04870 -0.10499 0.02920
O3 0.00141 -0.04797 0.06355
O4 -0.17699 0.03876 0.20008
O5 0.07411 0.05512 -0.08725
O6 0.01726 0.05945 -0.36480
O7 0.01153 -0.00012 0.05337
O8 0.11841 0.18643 0.48180
O9 -0.03596 -0.08844 -0.08516
O10 0.00264 0.01442 -0.00942
O11 -0.06520 0.02452 0.07478
O12 -0.14907 0.05153 0.14213
O13 0.00509 -0.01774 -0.04386
O14 0.16587 0.10666 -0.42286
O15 -0.11899 -0.15906 0.20529
O16 0.26750 0.10892 -0.32986
O17 -0.10844 -0.06406 0.08229
O18 0.00947 0.01000 0.00255
O19 0.11655 -0.03747 -0.45683
O20 0.00271 -0.07517 0.01921
O21 -0.00129 0.00434 0.00584
O22 -0.01047 -0.00896 0.00638
O23 0.24617 0.01484 -0.28267
O24 -0.06671 0.14952 0.50335
O25 -0.10253 0.07057 -0.16499
O26 0.14379 -0.09571 -0.00419
O27 0.12601 0.02566 -0.31291
O28 0.00285 0.11407 -0.04464
O29 0.02160 -0.02059 -0.14771
O30 0.05097 0.04414 -0.04841
K1 -0.01571 0.01205 0.00608
Zn1 -0.08651 -0.02401 -0.00532
Zn2 -0.01429 0.01456 0.08973
Zn3 0.01593 0.00578 0.00306
Zn4 -0.06917 0.01994 0.09492
Zn5 -0.03838 -0.00807 0.09806
Zn6 -0.06434 0.05580 0.09394
Cs1 -0.01310 -0.00265 -0.00611
Cs2 0.01036 -0.00680 -0.01582
Au1 -0.02613 0.00787 -0.00499
Au2 -0.02787 0.00895 -0.02411
Au3 0.02247 0.02657 -0.02139

strain zz -1%
stress -0.6104 -0.6128 -2.0093 0.1262 0.3234 -0.0450
ε∞ 2.779777 2.870646 2.579260 -0.050748 -0.118393 0.048553
H1 0.02131 0.12235 -0.13918
H2 -0.08226 -0.05801 -0.09149
H3 -0.07100 -0.05569 0.37256
H4 -0.14303 0.01120 0.31526
H5 0.04415 -0.00349 -0.02243
H6 0.00730 0.03147 -0.40860
H7 0.02682 0.08865 0.08509
H8 -0.05710 -0.01321 0.05354
H9 0.11405 0.01986 -0.36392
H10 -0.12322 0.12163 -0.25391
H11 0.11345 -0.07897 0.18340
H12 -0.01506 0.00403 0.02303
N1 0.07705 -0.08347 -0.06766
N2 0.07485 0.04590 -0.10035
N3 0.14002 0.11421 0.04393
N4 -0.00058 0.00448 -0.01823
N5 -0.01547 0.00617 0.01243
N6 0.06380 0.15572 0.08438
O1 0.06568 0.08982 -0.41012
O2 0.05343 0.11229 -0.03593
O3 0.00053 0.04776 -0.06423
O4 0.18855 -0.03891 -0.21383
O5 -0.08099 -0.05648 0.10140
O6 -0.02085 -0.06153 0.39733
O7 -0.01196 -0.00137 -0.05546
O8 -0.12665 -0.20285 -0.51158
O9 0.03569 0.08712 0.08701
O10 -0.00177 -0.01708 0.01122
O11 0.06681 -0.02757 -0.07504
O12 0.15399 -0.05193 -0.14352
O13 -0.00680 0.01964 0.04591
O14 -0.18014 -0.11496 0.44635
O15 0.12444 0.16605 -0.21133
O16 -0.28159 -0.11587 0.34431
O17 0.10604 0.06244 -0.08427
O18 -0.01152 -0.00520 0.00089
O19 -0.12968 0.04321 0.50392
O20 -0.00543 0.07660 -0.01676
O21 -0.00044 -0.00355 -0.00485
O22 0.01261 0.00899 -0.00653
O23 -0.26388 -0.01561 0.29438
O24 0.07193 -0.16637 -0.53916
O25 0.11095 -0.07629 0.17288
O26 -0.15570 0.10264 0.01392
O27 -0.13901 -0.02905 0.33486
O28 -0.00657 -0.12087 0.04778
O29 -0.02349 0.02160 0.16506
O30 -0.05903 -0.04779 0.05495
K1 0.01702 -0.01429 -0.00579
Zn1 0.09309 0.02850 0.00538
Zn2 0.01842 -0.01509 -0.10746
Zn3 -0.01748 -0.00625 0.00098
Zn4 0.08057 -0.02273 -0.10784
Zn5 0.04172 0.00636 -0.10913
Zn6 0.07124 -0.05922 -0.10798
Cs1 0.01191 0.00436 0.00623
Cs2 -0.01242 0.00694 0.01729
Au1 0.02431 -0.00642 0.00366
Au2 0.03282 -0.01262 0.02744
Au3 -0.02148 -0.02721 0.01975

strain yz +2%
stress -0.0476 -0.3493 -0.2692 1.2071 0.0894 -0.2497
ε∞ 2.771834 2.861579 2.574889 -0.042667 -0.119147 0.048537
H1 0.04245 0.25862 -0.27969
H2 0.14654 0.17062 0.13604
H3 -0.00426 -0.07034 0.10135
H4 0.02534 -0.07220 -0.00943
H5 -0.02607 0.02813 0.01028
H6 -0.01476 0.03813 -0.06773
H7 -0.11597 -0.26370 -0.21484
H8 0.03152 -0.00540 -0.00216
H9 0.00926 0.03467 -0.04883
H10 -0.12049 0.16480 -0.24606
H11 0.15953 -0.13373 0.18273
H12 0.05065 -0.03781 -0.04439
N1 -0.05000 -0.29706 0.15556
N2 0.17746 -0.16377 -0.11811
N3 -0.08250 -0.08776 -0.20100
N4 -0.02418 0.08682 -0.00208
N5 -0.04645 -0.02813 0.01625
N6 0.15233 0.14290 -0.29537
O1 0.08240 -0.10324 -0.17063
O2 -0.22373 0.02047 -0.29090
O3 0.07008 0.12882 -0.12432
O4 0.05647 -0.17479 0.12033
O5 0.14372 0.24587 0.17673
O6 -0.02699 0.07995 0.13531
O7 -0.08832 -0.18065 0.00954
O8 0.21764 0.22925 0.40045
O9 -0.02010 -0.14336 -0.25743
O10 0.01589 -0.19461 0.04491
O11 -0.16085 0.10424 0.12802
O12 -0.20946 0.19163 0.16102
O13 0.08462 0.23710 -0.06457
O14 -0.22730 -0.29860 0.27408
O15 0.17039 0.48271 -0.38795
O16 -0.11540 -0.29380 0.26132
O17 0.02073 0.00341 -0.16504
O18 0.05259 0.02382 0.00089
O19 -0.11961 -0.08933 -0.06451
O20 0.10837 0.27392 -0.21265
O21 -0.05851 -0.00611 0.00035
O22 0.06014 0.09730 -0.02695
O23 0.04711 -0.22251 0.02761
O24 0.07323 0.28992 0.34418
O25 0.11802 -0.11672 0.18508
O26 -0.14342 0.15122 -0.23497
O27 -0.07460 0.01434 0.05029
O28 -0.09924 -0.32648 0.31854
O29 -0.06526 0.10622 -0.02623
O30 0.11164 0.03378 0.06727
K1 0.00911 -0.02048 0.01821
Zn1 -0.02055 -0.09343 -0.04291
Zn2 -0.04782 -0.13999 0.08079
Zn3 -0.02514 0.06192 0.03648
Zn4 0.02444 -0.09663 0.03522
Zn5 0.00725 -0.01388 0.02661
Zn6 -0.04273 0.00160 0.10355
Cs1 0.00366 -0.01042 -0.01461
Cs2 -0.00337 -0.01071 0.00148
Au1 -0.02372 0.02758 0.00313
Au2 0.01892 -0.00624 -0.02090
Au3 -0.01066 -0.02783 0.02061

strain yz -2%
stress 0.0121 0.2782 0.2195 -1.1949 -0.0832 0.2459
ε∞ 2.772863 2.869541 2.579850 -0.061615 -0.118366 0.047159
H1 -0.03846 -0.24006 0.26351
H2 -0.15684 -0.17838 -0.14285
H3 -0.00024 0.07004 -0.09552
H4 -0.02309 0.07064 0.01231
H5 0.02986 -0.02852 -0.01084
H6 0.01500 -0.04038 0.06589
H7 0.12394 0.27953 0.22393
H8 -0.03182 0.00685 0.00369
H9 -0.00810 -0.03760 0.04718
H10 0.11377 -0.16191 0.23330
H11 -0.15216 0.13289 -0.17637
H12 -0.05133 0.03870 0.04338
N1 0.03444 0.26463 -0.13238
N2 -0.18836 0.15541 0.12290
N3 0.10108 0.10700 0.21804
N4 0.02277 -0.08443 0.00616
N5 0.04480 0.02743 -0.02007
N6 -0.13632 -0.12183 0.29179
O1 -0.08581 0.10970 0.17111
O2 0.23210 0.00151 0.27353
O3 -0.06278 -0.12088 0.11339
O4 -0.04812 0.16741 -0.09727
O5 -0.15218 -0.26078 -0.18673
O6 0.03099 -0.08318 -0.13510
O7 0.08537 0.17688 -0.01069
O8 -0.23536 -0.24085 -0.42724
O9 0.02905 0.16182 0.26878
O10 -0.01683 0.19013 -0.04786
O11 0.17062 -0.11008 -0.13896
O12 0.22116 -0.19695 -0.16639
O13 -0.08059 -0.22900 0.06507
O14 0.20929 0.28157 -0.25781
O15 -0.15379 -0.44416 0.36092
O16 0.10522 0.27914 -0.24553
O17 -0.01905 -0.00514 0.16467
O18 -0.05322 -0.02461 0.00283
O19 0.11782 0.08829 0.07168
O20 -0.10223 -0.25013 0.19692
O21 0.05807 0.00673 -0.00083
O22 -0.05647 -0.09801 0.02780
O23 -0.05906 0.22394 -0.01743
O24 -0.08252 -0.31556 -0.37064
O25 -0.10967 0.11847 -0.17452
O26 0.13132 -0.15053 0.23096
O27 0.07240 -0.01654 -0.05282
O28 0.09327 0.30386 -0.29264
O29 0.06962 -0.09550 0.02053
O30 -0.11424 -0.03614 -0.06405
K1 -0.00692 0.01574 -0.01572
Zn1 0.02198 0.08616 0.04540
Zn2 0.04055 0.13245 -0.06819
Zn3 0.02449 -0.07028 -0.03707
Zn4 -0.02340 0.09763 -0.03560
Zn5 -0.00905 0.01418 -0.02443
Zn6 0.04328 0.00081 -0.10843
Cs1 -0.00472 0.01288 0.01458
Cs2 0.00109 0.01037 0.00194
Au1 0.02409 -0.02501 -0.00406
Au2 -0.01800 0.00552 0.02010
Au3 0.01332 0.02818 -0.02436

strain xz +2%
stress -0.5533 -0.2224 -0.6559 0.0881 1.1872 -0.0409
ε∞ 2.766372 2.862595 2.570236 -0.052615 -0.112180 0.046576
H1 0.04924 0.00863 -0.01942
H2 0.18861 0.13996 0.18697
H3 -0.05026 -0.00599 0.13754
H4 -0.17933 0.03080 0.31645
H5 0.25812 -0.02114 -0.11521
H6 0.05171 -0.00929 -0.01731
H7 -0.09611 -0.12454 -0.09078
H8 -0.25024 -0.01475 0.14708
H9 0.13821 0.00583 -0.23564
H10 0.13623 -0.11413 0.24998
H11 -0.20140 0.15023 -0.24906
H12 -0.11515 0.05023 0.06336
N1 0.12764 -0.08523 -0.13336
N2 0.06861 0.14636 -0.15105
N3 0.00400 -0.06564 -0.29387
N4 -0.08447 -0.01638 0.02058
N5 0.07149 -0.07268 0.02592
N6 0.11223 0.17313 -0.08989
O1 -0.04434 0.08545 -0.09965
O2 -0.23557 -0.17645 -0.14301
O3 -0.23719 0.04351 0.05988
O4 0.16186 0.05733 -0.42935
O5 0.01866 0.13876 0.19033
O6 0.05651 -0.03799 0.00939
O7 -0.10990 -0.08683 0.01828
O8 0.24475 0.21716 0.28731
O9 0.03038 -0.05045 -0.11198
O10 -0.03397 0.03515 -0.00396
O11 0.15379 -0.10785 -0.16646
O12 0.36486 -0.17639 -0.32985
O13 0.15316 0.08866 -0.01498
O14 -0.20289 -0.21835 0.35776
O15 0.17057 0.16183 -0.27046
O16 -0.45973 -0.08883 0.57841
O17 0.11754 0.00725 -0.26736
O18 -0.07381 0.03893 0.02371
O19 -0.30157 -0.12428 0.28708
O20 -0.04830 0.07219 0.00767
O21 -0.16884 -0.05285 0.03119
O22 0.28013 0.06293 -0.04892
O23 -0.48498 0.05003 0.54466
O24 0.04814 0.06471 -0.13011
O25 -0.07684 0.10103 -0.26533
O26 0.15323 -0.14624 0.36442
O27 -0.04306 -0.03863 0.29261
O28 0.38668 -0.04521 -0.04650
O29 0.06724 -0.07109 -0.00795
O30 0.08515 0.07625 0.13070
K1 0.01282 0.00269 -0.03296
Zn1 -0.03438 0.02038 -0.15433
Zn2 -0.00652 -0.04325 -0.04172
Zn3 -0.08115 0.02090 0.03941
Zn4 -0.02309 0.02878 -0.17071
Zn5 0.04774 -0.00925 -0.05581
Zn6 -0.10185 -0.03101 -0.19141
Cs1 -0.02385 0.00279 -0.01264
Cs2 0.00447 0.00436 0.02009
Au1 0.01735 -0.03491 -0.03446
Au2 0.00130 -0.02812 0.02001
Au3 -0.01364 0.01150 0.01460

strain xz -2%
stress 0.4977 0.1808 0.5856 -0.0846 -1.1766 0.0355
ε∞ 2.778199 2.867860 2.584552 -0.051619 -0.125324 0.049141
H1 -0.04747 -0.00560 0.01922
H2 -0.19830 -0.15193 -0.19613
H3 0.04903 0.00513 -0.13368
H4 0.17457 -0.03037 -0.29620
H5 -0.24499 0.01988 0.11550
H6 -0.05376 0.01096 0.01482
H7 0.09627 0.12998 0.09369
H8 0.23668 0.01601 -0.14150
H9 -0.13548 -0.00585 0.21891
H10 -0.13934 0.11951 -0.26247
H11 0.20995 -0.15960 0.26261
H12 0.11571 -0.04830 -0.06373
N1 -0.09590 0.08071 0.09695
N2 -0.05976 -0.12665 0.12535
N3 0.01562 0.09019 0.28683
N4 0.07629 0.01311 -0.01756
N5 -0.07358 0.07180 -0.02909
N6 -0.10303 -0.16163 0.06494
O1 0.04284 -0.08211 0.09939
O2 0.24438 0.18580 0.14877
O3 0.22770 -0.04504 -0.06091
O4 -0.15648 -0.05619 0.41000
O5 -0.02220 -0.14412 -0.18065
O6 -0.06075 0.03843 -0.01473
O7 0.11047 0.08456 -0.01550
O8 -0.25751 -0.23691 -0.30576
O9 -0.02961 0.05141 0.11107
O10 0.03302 -0.03853 0.00417
O11 -0.14995 0.09767 0.16473
O12 -0.34231 0.16289 0.31019
O13 -0.15213 -0.08374 0.01413
O14 0.19580 0.20419 -0.33820
O15 -0.16732 -0.15465 0.26132
O16 0.42588 0.07941 -0.53289
O17 -0.10629 0.00276 0.25791
O18 0.07454 -0.03607 -0.02332
O19 0.28481 0.11808 -0.25838
O20 0.04110 -0.07391 0.00041
O21 0.16897 0.05124 -0.03326
O22 -0.27348 -0.05988 0.05270
O23 0.44238 -0.04567 -0.49027
O24 -0.05678 -0.06580 0.13439
O25 0.08098 -0.10910 0.27161
O26 -0.16853 0.15943 -0.36968
O27 0.03391 0.04143 -0.28786
O28 -0.38181 0.04760 0.03354
O29 -0.06422 0.07275 0.01121
O30 -0.09524 -0.08312 -0.13747
K1 -0.01020 -0.00478 0.03052
Zn1 0.04863 -0.00965 0.15470
Zn2 0.00787 0.04299 0.04250
Zn3 0.08403 -0.02049 -0.03140
Zn4 0.03700 -0.03743 0.17000
Zn5 -0.04749 0.00875 0.05460
Zn6 0.11260 0.02454 0.19246
Cs1 0.02550 -0.00113 0.01579
Cs2 -0.00331 -0.00477 -0.01958
Au1 -0.01601 0.03532 0.03248
Au2 0.00346 0.02723 -0.02012
Au3 0.01320 -0.01074 -0.01720

strain xy +2%
stress -0.0262 -0.0365 0.0716 -0.2491 -0.0318 1.4412
ε∞ 2.769846 2.865327 2.577728 -0.050639 -0.120138 0.052727
H1 -0.06615 -0.03078 0.04020
H2 0.18865 0.19778 0.14324
H3 -0.00143 0.02549 0.01573
H4 -0.02644 0.02755 0.01836
H5 0.09138 -0.07502 -0.01615
H6 0.00815 -0.00659 -0.01871
H7 -0.13585 -0.20610 -0.12073
H8 -0.02846 0.03159 -0.01804
H9 -0.01413 -0.01508 0.01455
H10 -0.08016 0.07073 -0.13683
H11 0.14744 -0.13631 0.14169
H12 -0.31455 0.22220 0.05847
N1 -0.00957 0.21096 -0.05322
N2 -0.23035 0.11262 0.19597
N3 0.10559 0.05607 -0.08583
N4 0.23758 -0.31863 -0.01564
N5 0.04348 0.28435 -0.07546
N6 -0.01080 0.07310 0.14508
O1 -0.00485 0.35532 0.06786
O2 -0.15349 -0.22855 -0.19944
O3 -0.07591 -0.08845 0.04854
O4 -0.02818 -0.11016 0.05656
O5 0.21719 0.17231 0.14986
O6 0.04923 -0.15306 -0.02126
O7 0.31747 0.22373 -0.08818
O8 0.27540 0.22055 0.19109
O9 -0.22023 -0.45736 -0.01930
O10 0.41329 -0.35739 0.02953
O11 0.23859 -0.37043 -0.14513
O12 0.36567 -0.43003 -0.21810
O13 -0.31216 -0.28559 0.08511
O14 0.19758 0.29544 -0.19510
O15 -0.12114 -0.09004 0.16615
O16 0.06389 0.17646 -0.12895
O17 -0.53061 -0.30781 -0.00740
O18 -0.40018 0.43341 0.05597
O19 0.02976 -0.01857 -0.06580
O20 -0.13889 0.17195 0.09301
O21 -0.13540 0.33338 -0.05719
O22 -0.14367 -0.32261 0.06839
O23 -0.09526 0.21905 0.05469
O24 0.02596 0.10370 0.04645
O25 0.10019 -0.00649 0.12533
O26 -0.11775 0.06645 -0.13629
O27 0.01291 -0.04386 -0.05649
O28 0.03802 0.04091 -0.07483
O29 0.33686 -0.23808 -0.06728
O30 0.01970 -0.27071 0.10520
K1 0.00774 0.02014 0.01437
Zn1 -0.11407 -0.00701 -0.01069
Zn2 -0.04671 0.03636 -0.04316
Zn3 -0.10713 0.12203 -0.00004
Zn4 0.06081 0.12006 -0.00529
Zn5 0.01210 0.05750 -0.01161
Zn6 0.08971 0.11706 -0.00862
Cs1 -0.01533 0.00650 0.00117
Cs2 -0.02101 0.01986 -0.00521
Au1 0.00224 -0.07564 -0.03050
Au2 0.00287 0.02194 -0.01051
Au3 0.00034 0.00382 0.01428

strain xy -2%
stress -0.0463 -0.0777 -0.1006 0.2469 0.0445 -1.4416
ε∞ 2.775307 2.866076 2.576791 -0.053553 -0.117396 0.042911
H1 0.06608 0.03275 -0.04067
H2 -0.19713 -0.20739 -0.15466
H3 -0.00171 -0.02800 -0.01279
H4 0.02700 -0.02900 -0.01703
H5 -0.08734 0.07383 0.01528
H6 -0.00864 0.00749 0.01452
H7 0.13681 0.21553 0.12980
H8 0.03064 -0.03120 0.01841
H9 0.01543 0.01379 -0.01883
H10 0.07954 -0.06936 0.13152
H11 -0.14408 0.13442 -0.13475
H12 0.29664 -0.20932 -0.05323
N1 -0.00019 -0.19180 0.06317
N2 0.20855 -0.09514 -0.18375
N3 -0.13188 -0.06230 0.09107
N4 -0.20913 0.29287 0.01454
N5 -0.07575 -0.28491 0.07599
N6 0.00762 -0.09116 -0.16389
O1 -0.01392 -0.35863 -0.05161
O2 0.16933 0.22984 0.20900
O3 0.07878 0.07978 -0.05076
O4 0.02491 0.11318 -0.05631
O5 -0.21307 -0.18332 -0.15699
O6 -0.03390 0.14234 0.01285
O7 -0.33634 -0.25282 0.10010
O8 -0.28822 -0.23014 -0.20538
O9 0.22908 0.49245 0.01742
O10 -0.38265 0.32004 -0.02454
O11 -0.22551 0.34108 0.13175
O12 -0.34442 0.40066 0.19989
O13 0.34310 0.31270 -0.10019
O14 -0.20360 -0.30807 0.20639
O15 0.12623 0.09186 -0.17417
O16 -0.06232 -0.18015 0.13768
O17 0.57311 0.32839 0.00820
O18 0.36121 -0.39431 -0.04985
O19 -0.02090 0.02856 0.06858
O20 0.13855 -0.16013 -0.09524
O21 0.10944 -0.32550 0.05994
O22 0.17045 0.33653 -0.07698
O23 0.08800 -0.21568 -0.04227
O24 -0.02742 -0.10651 -0.04061
O25 -0.10720 0.00686 -0.11924
O26 0.11187 -0.06990 0.12706
O27 -0.00891 0.04179 0.05552
O28 -0.04116 -0.03955 0.07654
O29 -0.31566 0.23006 0.06071
O30 0.00026 0.28023 -0.11366
K1 -0.01143 -0.02235 -0.01358
Zn1 0.11039 0.00813 0.01346
Zn2 0.04815 -0.02895 0.04864
Zn3 0.09487 -0.10797 0.00106
Zn4 -0.06384 -0.12079 0.01198
Zn5 -0.01766 -0.05967 0.01270
Zn6 -0.10265 -0.11793 0.01393
Cs1 0.01359 -0.00495 0.00000
Cs2 0.01668 -0.01844 0.00570
Au1 -0.00441 0.07484 0.02698
Au2 0.00314 -0.02101 0.00690
Au3 0.00164 -0.00358 -0.01643
```

For the strain xx, ε∞ xx has the slope (2.766355 − 2.777989)/0.02 = -0.5817. The slope of the inverse is −ε∞⁻¹ (slope) ε∞⁻¹. Here and for the indices, ε∞ is the unstrained one of the permittivity's run, from a mesh of 3×3×2, whose xx, yy, zz, yz, xz and xy are 2.7727, 2.8657, 2.5773, -0.0524, -0.1189, 0.0479. With the light's pairs xx, yy, zz, yz, xz and xy as rows and the strains as columns, and averaged over the symmetry, p with the atoms held is:

```
 0.078   0.085   0.100   0.004   0.035   0.020
 0.117  -0.017   0.068   0.022   0.016   0.003
 0.151   0.108   0.033   0.017   0.050  -0.003
 0.010   0.015   0.021  -0.064   0.006  -0.011
 0.028  -0.011   0.011   0.005  -0.042   0.010
-0.001  -0.012   0.007  -0.007   0.007  -0.032
```

The strain's forces shift the atoms by the inverse of the force constants times those forces, and the Raman tensors turn the shifts into a further change of ε∞, 4π/V times their product. That adds:

```
 0.174   0.155   0.177   0.005  -0.042   0.000
 0.125   0.238   0.169  -0.016  -0.022  -0.007
 0.139   0.173   0.235  -0.007  -0.065   0.008
-0.021   0.008  -0.014   0.037   0.002  -0.003
 0.019   0.016   0.014   0.011   0.007  -0.010
 0.019   0.004   0.000   0.007  -0.008   0.029
```

So the whole tensor is:

```
 0.252   0.241   0.277   0.009  -0.007   0.019
 0.242   0.221   0.238   0.006  -0.006  -0.004
 0.290   0.281   0.268   0.009  -0.015   0.005
-0.011   0.023   0.007  -0.027   0.008  -0.014
 0.047   0.005   0.025   0.016  -0.035   0.000
 0.017  -0.008   0.007   0.000  -0.001  -0.003
```

The strain xx was repeated from a mesh of 4×4×3, which returned these values of ε∞ for its two senses:

```
2.767149 2.856268 2.567612 -0.052779 -0.120240 0.047830
2.778880 2.875460 2.587375 -0.051947 -0.117643 0.048020
```

Its largest entry is p₃₁ = 0.290. The tests of the frequencies move the ions' part by up to 0.0010, and the Raman tensors' error by up to 0.0022. That repeat moves its column by up to 0.0006. In quadrature, and rounded up, that is ±0.003. The cutoff and the size of the strains weren't tested.

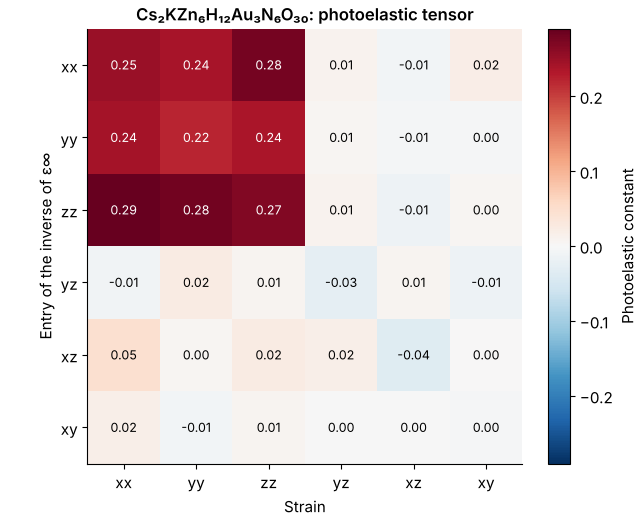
The photoelastic constants of ordering F1-1 (P1), with the atoms free: the change of each entry of the inverse of ε∞ for each strain.

The same stresses and forces give the elastic constants in GPa, with the atoms free:

```
37.4  20.1  17.1  -1.2   0.1   1.4
20.1  38.5  18.0  -3.8  -2.5   2.3
17.1  18.0  34.3  -2.2  -2.4  -2.3
-1.2  -3.8  -2.2   8.4   0.3  -1.2
 0.1  -2.5  -2.4   0.3   6.7  -0.4
 1.4   2.3  -2.3  -1.2  -0.4  10.6
```

Their inverse gives the strains for a pressure of 1 GPa as -1.1703, -1.3276, -1.8023, -1.2190, -1.0914, -0.1334%. Through p, ε∞ then changes by 0.08570, 0.08267 and 0.07885 along x, y and z, and over 2n that is 0.02573, 0.02442 and 0.02456 in the index for each GPa.

Sound bends light in proportion to n⁶p²/ρv³. The density ρ is 4083 kg/m³, and the speed v of a compression along each axis, taken as √(C/ρ) with that axis's own constant, is 3025, 3071 and 2898 m/s. With the light's polarisation as rows and the sound's direction as columns, the figures in 10⁻¹⁵ s³/kg are:

```
11.93  10.43  16.47
12.18   9.75  13.37
12.78  11.45  12.40
```

That leaves out the coupling to shear waves along an axis of low symmetry.

The error bars are numerical, and rounded up. They leave out the functional's own error, which is usually the larger, and all effects of temperature.

These are this log's own runs. The modes and the unstrained crystal's tensors are from those of the earlier logs, whose wall times name their builds.

```
Our DFT code, r²SCAN+rVV10, the stress and forces of a strained cell: 60 atoms (P1 at rest), 4×4×3 k-points, 500 eV, 25 s (median of 12 runs) on one NVIDIA H100 GPU
Our DFT code, r²SCAN, ε∞ of a strained cell: 60 atoms (P1 at rest), 3×3×2 k-points, 500 eV, 85 s (median of 12 runs) on one NVIDIA H100 GPU; the unmoved cell's ε∞ took 7 s, but in a newer build
Our DFT code, r²SCAN, ε∞ of a strained cell, from a finer mesh: 60 atoms (P1 at rest), 4×4×3 k-points, 500 eV, 3.4 min (median of 2 runs) on one NVIDIA H100 GPU
```
